# Phonon polaritons: GdHoScSnBr11, polymorph F1

The nominal charges in GdHoScSnBr11 are Gd +3, Ho +3, Sc +3, Sn +2 and Br -1.

## Ordering F1-156 (P1)

It stands for 53% of the polymorph at 300 K. Its modes are its own, so what follows isn't averaged with other orderings.

The modes are from r²SCAN+rVV10 with a Hubbard U of 3.78 eV on Gd, and the response to a field from HSE06, in our DFT code. The log of the vibrations tells of the spins, the U and the 4f electrons.

Light and a polar vibration of the same frequency mix into a phonon polariton. Its wave vector is k = 2πν√ε(ν), where ε(ν) is ε∞ plus each mode's S/(ν₀² − ν²). The strengths S follow from the Born charges and the modes, and are printed in the log of the infrared spectrum.

With ε∞ of 3.580, 4.309 and 4.116 along x, y and z, and without damping, these give the following. A dash marks a negative permittivity, at which no wave travels. Only the diagonal is used, which is approximate in a crystal of this low symmetry.

| cm⁻¹ | ε xx | ε yy | ε zz | k/2π along x, y, z's fields (cm⁻¹) |
| --- | --- | --- | --- | --- |
| 5.4 | 5.88 | 14.72 | 13.57 | 13 21 20 |
| 10.4 | 5.91 | 14.85 | 13.78 | 25 40 39 |
| 15.4 | 5.96 | 15.08 | 14.18 | 38 60 58 |
| 20.4 | 6.10 | 15.47 | 15.14 | 50 80 79 |
| 25.4 | 6.23 | 16.09 | 16.36 | 63 102 103 |
| 30.4 | 6.65 | 19.22 | 19.80 | 78 133 135 |
| 35.4 | 6.14 | 16.43 | 21.10 | 88 143 163 |
| 40.4 | 6.63 | 18.81 | 13.45 | 104 175 148 |
| 45.4 | 7.94 | 18.67 | 18.48 | 128 196 195 |
| 50.4 | 5.89 | 19.42 | 22.21 | 122 222 238 |
| 55.4 | 11.00 | 108.15 | 25.82 | 184 576 282 |
| 60.4 | 6.14 | 16.12 | 13.41 | 150 242 221 |
| 65.4 | 9.08 | 21.40 | 113.91 | 197 303 698 |
| 70.4 | 7.60 | -78.92 | -69.74 | 194 – – |
| 75.4 | 9.28 | 32.61 | -1.39 | 230 431 – |
| 80.4 | 10.06 | 75.61 | -1.64 | 255 699 – |
| 85.4 | 3.00 | -35.29 | 3.54 | 148 – 161 |
| 90.4 | 0.48 | -32.99 | 5.84 | 63 – 218 |
| 95.4 | 3.49 | -4.89 | 7.09 | 178 – 254 |
| 100.4 | 4.42 | 12.44 | 8.33 | 211 354 290 |
| 105.4 | 7.86 | 17.19 | 12.97 | 296 437 380 |
| 110.4 | 3.15 | 15.20 | 9.14 | 196 430 334 |
| 115.4 | 2.66 | -9.56 | 1.52 | 188 – 142 |
| 120.4 | 6.49 | -6.71 | 20.00 | 307 – 538 |
| 125.4 | 6.30 | 24.57 | 199.89 | 315 622 1773 |
| 130.4 | 5.07 | 11.86 | 9.15 | 294 449 394 |
| 135.4 | -1.87 | -60.33 | 5.48 | – – 317 |
| 140.4 | 6.69 | 14.20 | 8.89 | 363 529 419 |
| 145.4 | 7.01 | 41.20 | -82.05 | 385 933 – |
| 150.4 | -1.41 | -67.61 | -15.08 | – – – |
| 155.4 | 6.87 | -12.89 | -14.19 | 407 – – |
| 160.4 | 4.71 | -4.69 | -5.18 | 348 – – |
| 165.4 | 7.03 | 7.15 | -0.66 | 439 442 – |
| 170.4 | 12.03 | -40.98 | -13.03 | 591 – – |
| 175.4 | -34.98 | -5.02 | -1.63 | – – – |
| 180.4 | 5.43 | 13.50 | 0.75 | 420 663 157 |
| 185.4 | 0.88 | -0.63 | 1.36 | 174 – 216 |
| 190.4 | 3.32 | 0.27 | 2.87 | 347 98 322 |
| 195.4 | 1.14 | 0.13 | 3.37 | 208 70 359 |
| 200.4 | 2.56 | 1.46 | 1.40 | 320 242 237 |
| 205.4 | 3.26 | 2.69 | 2.40 | 371 337 318 |
| 210.4 | 3.95 | 4.59 | 3.05 | 418 451 368 |
| 215.4 | 5.38 | 10.91 | 3.69 | 499 711 414 |
| 220.4 | 1.29 | -16.24 | 4.14 | 250 – 448 |
| 225.4 | 4.22 | -2.78 | 5.08 | 463 – 508 |
| 230.4 | 5.96 | -0.59 | 6.53 | 562 – 589 |
| 235.4 | 16.23 | 0.84 | 15.78 | 948 216 935 |
| 240.4 | -3.96 | -0.42 | 5.52 | – – 565 |
| 245.4 | 3.20 | 1.61 | 21.52 | 439 312 1138 |
| 250.4 | 8.38 | 3.09 | 1.39 | 725 440 295 |
| 255.4 | -7.69 | 0.16 | -2.32 | – 104 – |
| 260.4 | -1.37 | -10.35 | -4.65 | – – – |
| 265.4 | 0.97 | 1.02 | 15.68 | 262 268 1051 |
| 270.4 | 0.85 | 0.47 | -13.79 | 249 186 – |
| 275.4 | 0.78 | -0.51 | -4.38 | 243 – – |
| 280.4 | 1.70 | 1.52 | -1.20 | 366 346 – |
| 285.4 | 1.95 | 1.82 | -0.15 | 399 385 – |
| 290.4 | 2.13 | 2.01 | 0.49 | 424 412 203 |
| 295.4 | 2.27 | 2.17 | 0.93 | 445 435 284 |
| 300.4 | 2.38 | 2.30 | 1.26 | 463 455 337 |
| 305.4 | 2.47 | 2.41 | 1.51 | 480 474 376 |
| 310.4 | 2.55 | 2.51 | 1.72 | 496 491 408 |
| 315.4 | 2.62 | 2.59 | 1.90 | 510 508 435 |
| 320.4 | 2.68 | 2.67 | 2.05 | 524 524 459 |
| 325.4 | 2.73 | 2.75 | 2.18 | 538 539 480 |
| 330.4 | 2.78 | 2.81 | 2.29 | 551 554 500 |
| 335.4 | 2.82 | 2.87 | 2.39 | 564 569 519 |
| 340.4 | 2.86 | 2.93 | 2.49 | 576 583 537 |
| 345.4 | 2.90 | 2.98 | 2.57 | 588 597 553 |
| 350.4 | 2.93 | 3.03 | 2.64 | 600 610 569 |
| 355.4 | 2.96 | 3.08 | 2.71 | 611 624 585 |

Where some of the whole tensor's principal values are negative and others positive the crystal is hyperbolic, and guides light on cones. These are the ranges over which the number of negative values stays the same, leaving out those narrower than 3 cm⁻¹:

| From (cm⁻¹) | To (cm⁻¹) | Signs |
| --- | --- | --- |
| 89 | 93 | one principal value negative |
| 93 | 97 | one principal value negative |
| 157 | 161 | two negative |
| 219 | 235 | one principal value negative |
| 247 | 251 | one principal value negative |
| 253 | 260 | one principal value negative |
| 270 | 275 | one principal value negative |
| 276 | 287 | one principal value negative |

A flat face binds a surface polariton near where ε rises through −1, and a small sphere resonates where it rises through −2. Taking each axis as if it were isotropic, and leaving out crossings that lie within 1 cm⁻¹ of a mode with strength along that axis:

| Axis | ε = −1 (cm⁻¹) | ε = −2 (cm⁻¹) |
| --- | --- | --- |
| x | 182, 220, 241 | 241, 258 |
| y | 88, 190, 229, 255, 262 | 88, 183, 254, 261 |
| z | 153, 197, 250, 256, 281 | 153, 249, 256, 278 |

With a break of under 0.5 cm⁻¹ taken as none, the widest band in which ε is under −1 is 174.7–182.0 cm⁻¹ along x, 148.9–164.3 cm⁻¹ along y and 267.3–281.1 cm⁻¹ along z. Such a band can end within 1 cm⁻¹ of a mode, and so at a crossing that the table leaves out.

Along y the end at 164.3 cm⁻¹ is only a weak mode's break. With breaks of under 2 cm⁻¹ passed over, as a little damping would close them, the band goes on to 177.5 cm⁻¹.

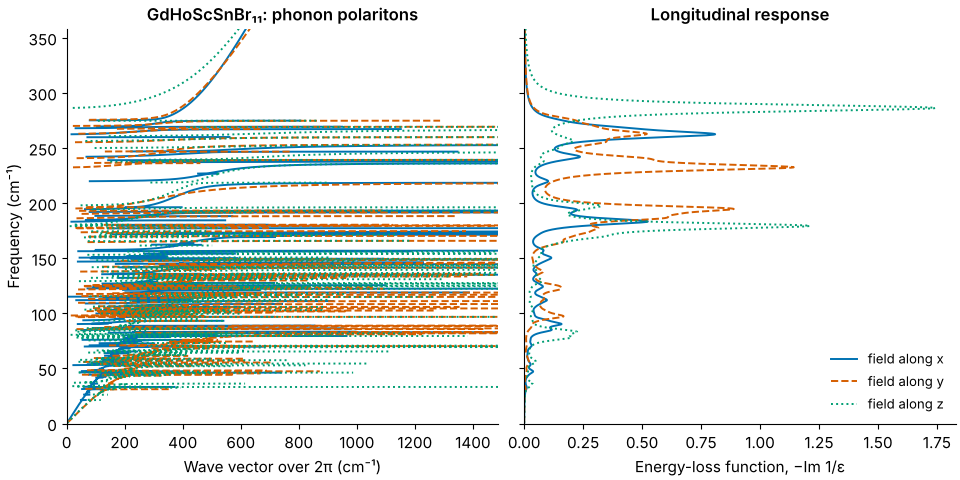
Left: the dispersion of light in ordering F1-156 (P1), without damping, for a field along each Cartesian axis. No wave travels where a curve is missing. Right: the energy-loss function with the assumed widths, which peaks at the longitudinal frequencies.

The widest ranges over which it is hyperbolic without a break, on a grid with steps of 0.06 cm⁻¹, are 267–287, 157–175 and 219–235 cm⁻¹.

## Ordering F1-1 (P-1)

It stands for 44% of the polymorph at 300 K. Its modes are its own, so what follows isn't averaged with other orderings.

The modes are from r²SCAN+rVV10 with a Hubbard U of 3.78 eV on Gd, and the response to a field from HSE06, in our DFT code. The log of the vibrations tells of the spins, the U and the 4f electrons.

Light and a polar vibration of the same frequency mix into a phonon polariton. Its wave vector is k = 2πν√ε(ν), where ε(ν) is ε∞ plus each mode's S/(ν₀² − ν²). The strengths S follow from the Born charges and the modes, and are printed in the log of the infrared spectrum.

With ε∞ of 3.579, 4.310 and 4.119 along x, y and z, and without damping, these give the following. A dash marks a negative permittivity, at which no wave travels. Only the diagonal is used, which is approximate in a crystal of this low symmetry.

| cm⁻¹ | ε xx | ε yy | ε zz | k/2π along x, y, z's fields (cm⁻¹) |
| --- | --- | --- | --- | --- |
| 5.4 | 5.74 | 14.51 | 13.35 | 13 21 20 |
| 10.4 | 5.76 | 14.63 | 13.54 | 25 40 38 |
| 15.4 | 5.81 | 14.84 | 13.91 | 37 59 57 |
| 20.4 | 5.94 | 15.19 | 14.62 | 50 80 78 |
| 25.4 | 5.91 | 15.64 | 15.68 | 62 100 101 |
| 30.4 | 6.18 | 17.38 | 18.99 | 76 127 132 |
| 35.4 | 6.08 | 15.98 | 0.21 | 87 142 16 |
| 40.4 | 5.42 | 17.26 | 10.53 | 94 168 131 |
| 45.4 | 6.66 | 19.66 | 16.77 | 117 201 186 |
| 50.4 | 5.62 | 22.26 | 12.82 | 119 238 180 |
| 55.4 | 5.01 | 9.29 | 9.18 | 124 169 168 |
| 60.4 | 6.70 | 21.46 | 21.29 | 156 280 279 |
| 65.4 | 8.16 | 14.63 | 86.72 | 187 250 609 |
| 70.4 | 5.88 | 34.81 | -3.61 | 171 415 – |
| 75.4 | 6.30 | 38.42 | -22.37 | 189 467 – |
| 80.4 | 17.90 | 119.88 | -0.96 | 340 880 – |
| 85.4 | 2.49 | -10.59 | 1.38 | 135 – 100 |
| 90.4 | -1.77 | -107.47 | 5.91 | – – 220 |
| 95.4 | 4.44 | -5.50 | 6.94 | 201 – 251 |
| 100.4 | 3.97 | 2.94 | 4.17 | 200 172 205 |
| 105.4 | 3.94 | 22.38 | 9.20 | 209 499 320 |
| 110.4 | 5.82 | -2.92 | 13.21 | 266 – 401 |
| 115.4 | 3.17 | 11.34 | 6.81 | 205 389 301 |
| 120.4 | 5.39 | 6.13 | 15.23 | 280 298 470 |
| 125.4 | 6.21 | 7.51 | 20.03 | 312 344 561 |
| 130.4 | 5.02 | 12.95 | 6.25 | 292 469 326 |
| 135.4 | 3.44 | -12.56 | 8.55 | 251 – 396 |
| 140.4 | 6.02 | 8.80 | 22.10 | 345 416 660 |
| 145.4 | 48.67 | 299.29 | 136.08 | 1014 2515 1696 |
| 150.4 | 4.11 | -29.44 | -18.62 | 305 – – |
| 155.4 | 6.67 | -12.37 | 7.76 | 401 – 433 |
| 160.4 | 5.64 | -6.02 | -8.64 | 381 – – |
| 165.4 | 8.82 | -2.17 | -2.98 | 491 – – |
| 170.4 | 15.30 | -4.43 | -1.92 | 667 – – |
| 175.4 | -18.21 | -2.20 | -1.87 | – – – |
| 180.4 | -1.36 | 3.19 | 0.33 | – 322 104 |
| 185.4 | -0.05 | -7.75 | 1.11 | – – 196 |
| 190.4 | 2.02 | -0.39 | 2.43 | 271 – 297 |
| 195.4 | 5.96 | 1.72 | 11.96 | 477 256 676 |
| 200.4 | 2.31 | 1.30 | 0.82 | 305 229 181 |
| 205.4 | 3.07 | 2.18 | 2.11 | 360 303 299 |
| 210.4 | 3.49 | 3.09 | 2.72 | 393 370 347 |
| 215.4 | 4.06 | 4.36 | 3.33 | 434 450 393 |
| 220.4 | 4.89 | 7.03 | 3.95 | 488 584 438 |
| 225.4 | 9.49 | 28.60 | 5.14 | 694 1205 511 |
| 230.4 | 3.37 | -5.21 | 4.89 | 423 – 509 |
| 235.4 | 5.46 | 1.14 | 6.04 | 550 252 578 |
| 240.4 | 4.85 | -9.87 | 7.77 | 529 – 670 |
| 245.4 | 14.98 | 1.04 | 13.29 | 950 250 895 |
| 250.4 | -13.59 | -2.86 | 1.27 | – – 282 |
| 255.4 | -1.40 | -0.15 | 18.47 | – – 1098 |
| 260.4 | -1.85 | 0.41 | -31.60 | – 166 – |
| 265.4 | 0.31 | 0.98 | -6.85 | 148 263 – |
| 270.4 | 1.03 | 1.34 | -2.75 | 274 313 – |
| 275.4 | 1.45 | 1.71 | -0.54 | 332 360 – |
| 280.4 | 1.74 | 1.58 | -1.12 | 370 353 – |
| 285.4 | 1.96 | 1.87 | 0.05 | 400 390 66 |
| 290.4 | 2.13 | 2.04 | 0.62 | 424 415 228 |
| 295.4 | 2.26 | 2.18 | 1.01 | 444 436 297 |
| 300.4 | 2.37 | 2.30 | 1.31 | 463 456 344 |
| 305.4 | 2.47 | 2.41 | 1.55 | 480 474 380 |
| 310.4 | 2.55 | 2.51 | 1.75 | 495 491 411 |
| 315.4 | 2.61 | 2.59 | 1.92 | 510 508 437 |
| 320.4 | 2.68 | 2.67 | 2.06 | 524 524 460 |
| 325.4 | 2.73 | 2.74 | 2.19 | 538 539 482 |
| 330.4 | 2.78 | 2.81 | 2.30 | 551 554 501 |
| 335.4 | 2.82 | 2.87 | 2.40 | 563 568 520 |
| 340.4 | 2.86 | 2.93 | 2.49 | 576 583 537 |
| 345.4 | 2.90 | 2.98 | 2.57 | 588 596 554 |
| 350.4 | 2.93 | 3.03 | 2.64 | 600 610 570 |
| 355.4 | 2.96 | 3.08 | 2.71 | 611 624 585 |

Where some of the whole tensor's principal values are negative and others positive the crystal is hyperbolic, and guides light on cones. These are the ranges over which the number of negative values stays the same, leaving out those narrower than 3 cm⁻¹:

| From (cm⁻¹) | To (cm⁻¹) | Signs |
| --- | --- | --- |
| 93 | 97 | one principal value negative |
| 108 | 111 | one principal value negative |
| 144 | 149 | one principal value negative |
| 149 | 152 | two negative |
| 159 | 165 | two negative |
| 169 | 173 | two negative |
| 178 | 181 | one principal value negative |
| 185 | 193 | one principal value negative |
| 196 | 200 | one principal value negative |
| 227 | 235 | one principal value negative |
| 239 | 248 | one principal value negative |
| 248 | 253 | two negative |
| 253 | 259 | one principal value negative |
| 259 | 264 | two negative |
| 264 | 276 | one principal value negative |
| 278 | 285 | one principal value negative |

A flat face binds a surface polariton near where ε rises through −1, and a small sphere resonates where it rises through −2. Taking each axis as if it were isotropic, and leaving out crossings that lie within 1 cm⁻¹ of a mode with strength along that axis:

| Axis | ε = −1 (cm⁻¹) | ε = −2 (cm⁻¹) |
| --- | --- | --- |
| x | 228, 256, 261 | 180, 255, 260 |
| y | 86, 96, 111, 137, 167, 172, 177, 184, 189, 233, 243, 253 | 86, 96, 111, 137, 171, 184, 187, 232, 243, 251 |
| z | 35, 155, 171, 177, 198, 250, 274, 281 | 155, 167, 170, 198, 250, 272, 279 |

With a break of under 0.5 cm⁻¹ taken as none, the widest band in which ε is under −1 is 173.3–181.1 cm⁻¹ along x, 147.5–167.1 cm⁻¹ along y and 258.6–274.4 cm⁻¹ along z. Such a band can end within 1 cm⁻¹ of a mode, and so at a crossing that the table leaves out.

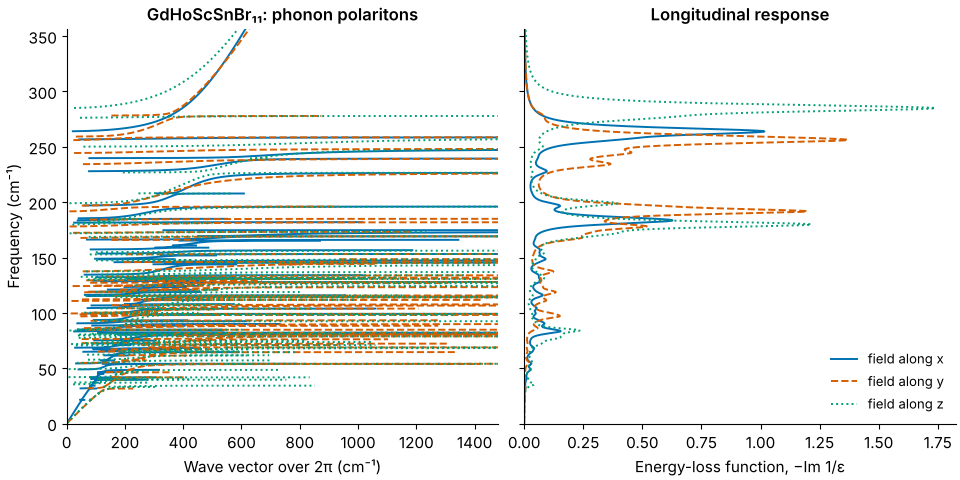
Left: the dispersion of light in ordering F1-1 (P-1), without damping, for a field along each Cartesian axis. No wave travels where a curve is missing. Right: the energy-loss function with the assumed widths, which peaks at the longitudinal frequencies.

The widest ranges over which it is hyperbolic without a break, on a grid with steps of 0.06 cm⁻¹, are 239–276, 144–157 and 227–235 cm⁻¹.
